# Phonon polaritons: Sr5Ge2Cl2, polymorph S1

The nominal charges in Sr5Ge2Cl2 are Sr +2, Ge -4 and Cl -1.

The state of this polymorph that was run is S3.

The modes are from r²SCAN+rVV10, and the response to a field from r²SCAN, in our DFT code.

Light and a polar vibration of the same frequency mix into a phonon polariton. Its wave vector is k = 2πν√ε(ν), where ε(ν) is ε∞ plus each mode's S/(ν₀² − ν²). The strengths S follow from the Born charges and the modes, and are printed in the log of the infrared spectrum.

With ε∞ of 12.217, 9.955 and 8.275 along x, y and z, and without damping, these give the following. A dash marks a negative permittivity, at which no wave travels. Only the diagonal is used, which is approximate in a crystal of this low symmetry.

| cm⁻¹ | ε xx | ε yy | ε zz | k/2π along x, y, z's fields (cm⁻¹) |
| --- | --- | --- | --- | --- |
| 5.4 | 27.73 | 19.64 | 13.76 | 28 24 20 |
| 10.4 | 27.95 | 19.71 | 13.78 | 55 46 39 |
| 15.4 | 28.34 | 19.84 | 13.81 | 82 69 57 |
| 20.4 | 28.93 | 20.04 | 13.86 | 110 91 76 |
| 25.4 | 29.80 | 20.37 | 13.93 | 139 115 95 |
| 30.4 | 31.09 | 21.18 | 14.01 | 170 140 114 |
| 35.4 | 33.21 | 19.60 | 14.11 | 204 157 133 |
| 40.4 | 38.26 | 20.89 | 14.24 | 250 185 152 |
| 45.4 | 12.17 | 21.79 | 14.40 | 158 212 172 |
| 50.4 | 34.77 | 23.18 | 14.60 | 297 243 193 |
| 55.4 | 44.39 | 26.96 | 14.92 | 369 288 214 |
| 60.4 | 67.86 | -6.56 | 18.72 | 498 – 261 |
| 65.4 | -4396.85 | 18.17 | 14.79 | – 279 251 |
| 70.4 | -16.43 | 21.18 | 15.30 | – 324 275 |
| 75.4 | 7.52 | 23.64 | 15.81 | 207 367 300 |
| 80.4 | 41.88 | 35.37 | 16.76 | 520 478 329 |
| 85.4 | 18.50 | 31.01 | 15.07 | 367 476 331 |
| 90.4 | 26.52 | 23.38 | 16.94 | 466 437 372 |
| 95.4 | 37.43 | 35.76 | 12.93 | 584 570 343 |
| 100.4 | 1.02 | 27.06 | 17.95 | 102 522 425 |
| 105.4 | 101.71 | 36.16 | 19.89 | 1063 634 470 |
| 110.4 | 74.72 | 73.47 | 16.11 | 954 946 443 |
| 115.4 | -78.15 | 17.61 | 22.07 | – 484 542 |
| 120.4 | -23.03 | 74.75 | 31.16 | – 1041 672 |
| 125.4 | -2.45 | -23.20 | 29.89 | – – 686 |
| 130.4 | 10.46 | 12.98 | -59.13 | 422 470 – |
| 135.4 | -11.95 | 34.89 | 21.81 | – 800 632 |
| 140.4 | -4.08 | 427.49 | 23.81 | – 2903 685 |
| 145.4 | 4.23 | 24.14 | 37.70 | 299 714 893 |
| 150.4 | 0.84 | -81.90 | 134.70 | 138 – 1746 |
| 155.4 | 3.82 | -67.46 | -870.47 | 304 – – |
| 160.4 | 2.51 | -17.56 | -24.03 | 254 – – |
| 165.4 | 3.92 | -4.72 | -3.49 | 328 – – |
| 170.4 | 4.94 | -32.89 | 25.24 | 379 – 856 |
| 175.4 | 5.68 | -7.74 | -54.32 | 418 – – |
| 180.4 | 6.30 | -3.75 | -15.15 | 453 – – |
| 185.4 | 7.62 | -1.51 | -7.63 | 512 – – |
| 190.4 | 7.10 | 0.04 | -4.05 | 507 40 – |
| 195.4 | 7.51 | 1.22 | -1.86 | 535 215 – |
| 200.4 | 7.85 | 2.14 | -0.35 | 561 293 – |
| 205.4 | 8.15 | 2.90 | 0.77 | 586 350 180 |
| 210.4 | 8.41 | 3.53 | 1.64 | 610 395 269 |
| 215.4 | 8.64 | 4.06 | 2.34 | 633 434 329 |
| 220.4 | 8.86 | 4.52 | 2.91 | 656 469 376 |
| 225.4 | 9.05 | 4.92 | 3.39 | 678 500 415 |
| 230.4 | 9.22 | 5.27 | 3.79 | 700 529 449 |
| 235.4 | 9.38 | 5.58 | 4.14 | 721 556 479 |
| 240.4 | 9.53 | 5.86 | 4.45 | 742 582 507 |
| 245.4 | 9.66 | 6.11 | 4.71 | 763 607 533 |
| 250.4 | 9.79 | 6.33 | 4.95 | 783 630 557 |

Where some of the whole tensor's principal values are negative and others positive the crystal is hyperbolic, and guides light on cones. These are the ranges over which the number of negative values stays the same, leaving out those narrower than 3 cm⁻¹:

| From (cm⁻¹) | To (cm⁻¹) | Signs |
| --- | --- | --- |
| 65 | 73 | one principal value negative |
| 114 | 122 | one principal value negative |
| 123 | 126 | two negative |
| 132 | 136 | one principal value negative |
| 136 | 141 | one principal value negative |
| 141 | 144 | two negative |
| 146 | 149 | one principal value negative |
| 158 | 164 | two negative |
| 169 | 173 | one principal value negative |
| 173 | 186 | two negative |
| 186 | 190 | two negative |
| 190 | 202 | one principal value negative |

A flat face binds a surface polariton near where ε rises through −1, and a small sphere resonates where it rises through −2. Taking each axis as if it were isotropic, and leaving out crossings that lie within 1 cm⁻¹ of a mode with strength along that axis:

| Axis | ε = −1 (cm⁻¹) | ε = −2 (cm⁻¹) |
| --- | --- | --- |
| x | 73, 109, 126, 129, 144, 148 | 73, 109, 125, 129, 143, 147 |
| y | 61, 114, 128, 144, 153, 167, 187 | 61, 114, 127, 144, 153, 166, 184 |
| z | 132, 152, 166, 198 | 132, 152, 195 |

With a break of under 0.5 cm⁻¹ taken as none, the widest band in which ε is under −1 is 112.5–125.6 cm⁻¹ along x, 169.4–186.9 cm⁻¹ along y and 173.5–198.1 cm⁻¹ along z. Such a band can end within 1 cm⁻¹ of a mode, and so at a crossing that the table leaves out.

Along x the end at 125.6 cm⁻¹ is only a weak mode's break. With breaks of under 2 cm⁻¹ passed over, as a little damping would close them, the band goes on to 129.5 cm⁻¹.

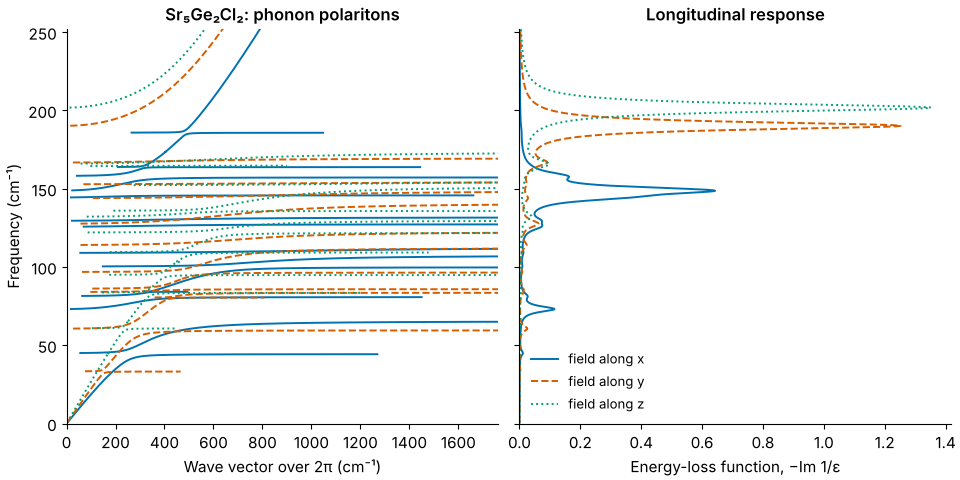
Left: the dispersion of light in polymorph S1 of Sr5Ge2Cl2, without damping, for a field along each Cartesian axis. No wave travels where a curve is missing. Right: the energy-loss function with the assumed widths, which peaks at the longitudinal frequencies.

The widest ranges over which it is hyperbolic without a break, on a grid with steps of 0.04 cm⁻¹, are 112–130, 169–186 and 186–202 cm⁻¹.
